# Thermal conductivity of the lattice: MgHg2B12O21, polymorph F1

The DFT runs are in VASP (r²SCAN+rVV10).

The nominal charges in MgHg2B12O21 are Mg +2, Hg +2, B +3 and O -2.

The phonons here are calculated in the learned interatomic potential that was used for the structure search.

Phonons carry heat in two ways. Each mode travels as a particle until it is scattered, which gives κ = Σ c·v·v·τ/V from its heat capacity c, group velocity v and lifetime τ. Where branches lie closer together than their widths, heat also passes between them like a wave. That second part, the coherence, comes from the terms of the Green–Kubo formula that join two different branches at one wave vector, each weighted by a Lorentzian of their difference in frequency with the sum of their widths. It is negligible in simple crystals, but its share grows with temperature, and it can dominate in large or soft cells. Both need the modes' widths, and so the cubic part of the energy.

Polymorph F1's values are those of ordering F1-1 (P1, 36 atoms) alone. It stands for 100% of the weight at 300 K, which is its own and that of any other orderings that weren't calculated and are assigned to it. It is periodic, so disorder among the sites isn't included.

## Polymorph F1

The structure (36 atoms in the primitive cell) is at rest in the potential, and its harmonic constants come from a supercell of 3564 atoms.

### How anharmonic it is

Six supercells were drawn at each temperature from the harmonic phonons' own distribution of displacements, with zero-point motion and without modes under 0.3 THz. The measure is the rms of the force that the harmonic constants miss, over the rms of the whole force. The test's supercell is smaller than the phonons', and has harmonic constants of its own. Perturbation theory is taken here to be rough where that passes 0.4.

| T (K) | All atoms | B | O | Mg | Hg |
| --- | --- | --- | --- | --- | --- |
| 100 | 0.202 | 0.201 | 0.203 | 0.229 | 0.181 |
| 300 | 0.226 | 0.213 | 0.237 | 0.267 | 0.284 |
| 600 | 0.307 | 0.266 | 0.334 | 0.401 | 0.390 |

### Third-order force constants

Each atom of the primitive cell was moved by ±0.03 Å along each axis, together with each atom within 4.68 Å of it, in a supercell of 216 atoms. That took 52,056 supercells. From the force F on a third atom, Φ = −[F(+,+) − F(+,−) − F(−,+) + F(−,−)]/(4h²), where h is the step. The constants were kept for the 27,882 ordered sets of three atoms, the first in the primitive cell, that all lie within that range of one another. They should not depend on the order of the three, and averaging over the orders changed them by 0.24%. They should also sum to zero over any one atom, since moving the whole crystal costs nothing. The cut-off breaks that rule slightly, and restoring it changed them by 0.59%.

### Widths

A mode decays into two others, or merges with one, at a rate given by the golden rule, and its width is that rate over 2π. The sum runs over a mesh of 120 wave vectors, of which 62 are distinct, with tetrahedra for the conservation of energy. Natural isotopes add a width that doesn't depend on temperature. Widths here are full widths in THz, and a lifetime is τ = 1/(2π × width). These are the optical modes at Γ. The rule fails for a mode that is wider than its frequency, and overstates the isotopes' width in a flat branch. No separate long-range electric term is added to the phonons, so the splitting of longitudinal from transverse optical modes is missing at Γ and rough near it.

| Mode | THz | Width at 100 K | 300 K | 600 K | From isotopes | Lifetime at 300 K (ps) |
| --- | --- | --- | --- | --- | --- | --- |
| 4 | 1.59 | 0.0060 | 0.0222 | 0.0462 | 0.0003 | 7.10 |
| 5 | 1.77 | 0.0074 | 0.0279 | 0.0583 | 0.0001 | 5.67 |
| 6 | 2.08 | 0.0073 | 0.0278 | 0.0578 | 0.0001 | 5.70 |
| 7 | 2.37 | 0.0205 | 0.0777 | 0.1613 | 0.0003 | 2.04 |
| 8 | 2.50 | 0.0189 | 0.0708 | 0.1464 | 0.0001 | 2.24 |
| 9 | 2.74 | 0.0118 | 0.0486 | 0.1028 | 0.0002 | 3.27 |
| 10 | 3.05 | 0.0236 | 0.0873 | 0.1814 | 0.0002 | 1.82 |
| 11 | 3.11 | 0.0270 | 0.1066 | 0.2228 | 0.0002 | 1.49 |
| 12 | 3.82 | 0.0363 | 0.1447 | 0.3019 | 0.0003 | 1.10 |
| 13 | 3.84 | 0.0210 | 0.0794 | 0.1660 | 0.0002 | 2.00 |
| 14 | 4.20 | 0.0352 | 0.1279 | 0.2664 | 0.0002 | 1.24 |
| 15 | 4.24 | 0.0221 | 0.0915 | 0.1953 | 0.0002 | 1.74 |
| 16 | 4.59 | 0.0394 | 0.1477 | 0.3098 | 0.0003 | 1.08 |
| 17 | 4.76 | 0.0565 | 0.2272 | 0.4758 | 0.0002 | 0.700 |
| 18 | 5.25 | 0.0456 | 0.1659 | 0.3461 | 0.0002 | 0.958 |
| 19 | 5.52 | 0.0537 | 0.1900 | 0.3954 | 0.0002 | 0.837 |
| 20 | 5.69 | 0.0593 | 0.2040 | 0.4213 | 0.0005 | 0.778 |
| 21 | 5.89 | 0.0725 | 0.2363 | 0.4852 | 0.0006 | 0.672 |
| 22 | 5.95 | 0.0491 | 0.1630 | 0.3372 | 0.0007 | 0.972 |
| 23 | 6.50 | 0.0419 | 0.1316 | 0.2696 | 0.0032 | 1.18 |
| 24 | 6.76 | 0.0527 | 0.1773 | 0.3681 | 0.0028 | 0.884 |
| 25 | 7.14 | 0.0461 | 0.1667 | 0.3520 | 0.0005 | 0.952 |
| 26 | 7.27 | 0.0732 | 0.2377 | 0.4932 | 0.0008 | 0.667 |
| 27 | 7.54 | 0.0626 | 0.2039 | 0.4217 | 0.0015 | 0.775 |
| 28 | 8.12 | 0.1161 | 0.3461 | 0.7062 | 0.0014 | 0.458 |
| 29 | 8.41 | 0.0815 | 0.2605 | 0.5429 | 0.0304 | 0.547 |
| 30 | 8.65 | 0.0581 | 0.1876 | 0.3919 | 0.0092 | 0.808 |
| 31 | 9.07 | 0.0904 | 0.2713 | 0.5582 | 0.0118 | 0.562 |
| 32 | 9.47 | 0.0941 | 0.2725 | 0.5582 | 0.0001 | 0.584 |
| 33 | 9.77 | 0.0810 | 0.2517 | 0.5268 | 0.0049 | 0.620 |
| 34 | 10.08 | 0.0698 | 0.2226 | 0.4800 | 0.0000 | 0.715 |
| 35 | 10.55 | 0.0773 | 0.2121 | 0.4410 | 0.0021 | 0.743 |
| 36 | 10.56 | 0.0984 | 0.2676 | 0.5457 | 0.0008 | 0.593 |
| 37 | 10.75 | 0.0672 | 0.2017 | 0.4235 | 0.0011 | 0.785 |
| 38 | 11.29 | 0.0752 | 0.2147 | 0.4457 | 0.0329 | 0.643 |
| 39 | 11.82 | 0.0875 | 0.2356 | 0.4828 | 0.0087 | 0.651 |
| 40 | 12.30 | 0.0673 | 0.1897 | 0.3988 | 0.0002 | 0.838 |
| 41 | 12.62 | 0.1377 | 0.3530 | 0.7140 | 0.0077 | 0.441 |
| 42 | 12.83 | 0.0868 | 0.2401 | 0.4999 | 0.0044 | 0.651 |
| 43 | 13.06 | 0.0913 | 0.2382 | 0.4883 | 0.0001 | 0.668 |
| 44 | 13.94 | 0.0756 | 0.1880 | 0.3845 | 0.0000 | 0.846 |
| 45 | 14.19 | 0.0949 | 0.2525 | 0.5244 | 0.0140 | 0.597 |
| 46 | 14.64 | 0.1031 | 0.2610 | 0.5426 | 0.0026 | 0.604 |
| 47 | 15.02 | 0.0710 | 0.1797 | 0.3738 | 0.0100 | 0.839 |
| 48 | 15.35 | 0.0481 | 0.1272 | 0.2698 | 0.0067 | 1.19 |
| 49 | 15.91 | 0.0780 | 0.2064 | 0.4370 | 0.0106 | 0.734 |
| 50 | 15.96 | 0.0729 | 0.1831 | 0.3744 | 0.0050 | 0.846 |
| 51 | 16.73 | 0.0711 | 0.1683 | 0.3469 | 0.0169 | 0.859 |
| 52 | 17.11 | 0.0615 | 0.1582 | 0.3314 | 0.0171 | 0.908 |
| 53 | 17.51 | 0.0844 | 0.2054 | 0.4192 | 0.0045 | 0.758 |
| 54 | 18.07 | 0.1099 | 0.2498 | 0.4982 | 0.0152 | 0.601 |
| 55 | 18.27 | 0.1083 | 0.2351 | 0.4760 | 0.0040 | 0.666 |
| 56 | 18.52 | 0.0649 | 0.1433 | 0.2841 | 0.0141 | 1.01 |
| 57 | 18.99 | 0.0794 | 0.2048 | 0.4203 | 0.0336 | 0.667 |
| 58 | 19.45 | 0.0606 | 0.1397 | 0.2817 | 0.0497 | 0.840 |
| 59 | 19.80 | 0.0502 | 0.1231 | 0.2569 | 0.1803 | 0.524 |
| 60 | 19.99 | 0.0917 | 0.2263 | 0.4646 | 0.1709 | 0.401 |
| 61 | 20.34 | 0.0808 | 0.1659 | 0.3243 | 0.0345 | 0.794 |
| 62 | 20.46 | 0.0410 | 0.1103 | 0.2311 | 0.2645 | 0.425 |
| 63 | 20.72 | 0.1064 | 0.2213 | 0.4343 | 0.1181 | 0.469 |
| 64 | 20.83 | 0.0778 | 0.1678 | 0.3292 | 0.2063 | 0.425 |
| 65 | 21.09 | 0.0730 | 0.1735 | 0.3557 | 0.2495 | 0.376 |
| 66 | 21.53 | 0.0787 | 0.1613 | 0.3182 | 0.0022 | 0.973 |
| 67 | 21.70 | 0.0858 | 0.1892 | 0.3793 | 0.2736 | 0.344 |
| 68 | 22.11 | 0.0649 | 0.1451 | 0.2972 | 0.1071 | 0.631 |
| 69 | 22.18 | 0.0710 | 0.1515 | 0.2985 | 0.3913 | 0.293 |
| 70 | 22.58 | 0.1864 | 0.3455 | 0.6511 | 0.0983 | 0.359 |
| 71 | 23.22 | 0.0513 | 0.1081 | 0.2202 | 0.0745 | 0.872 |
| 72 | 23.65 | 0.1352 | 0.2789 | 0.5410 | 0.0909 | 0.430 |
| 73 | 24.52 | 0.1364 | 0.2648 | 0.5147 | 0.0376 | 0.526 |
| 74 | 25.06 | 0.1337 | 0.2487 | 0.4803 | 0.0669 | 0.504 |
| 75 | 25.22 | 0.1393 | 0.2561 | 0.4855 | 0.0195 | 0.578 |
| 76 | 26.03 | 0.1309 | 0.2223 | 0.4123 | 0.0226 | 0.650 |
| 77 | 26.57 | 0.1066 | 0.1978 | 0.3802 | 0.0271 | 0.708 |
| 78 | 27.54 | 0.1310 | 0.2428 | 0.4617 | 0.0158 | 0.615 |
| 79 | 27.80 | 0.1313 | 0.2632 | 0.5163 | 0.0061 | 0.591 |
| 80 | 28.46 | 0.1500 | 0.3059 | 0.5990 | 0.0071 | 0.508 |
| 81 | 28.64 | 0.1234 | 0.2528 | 0.4957 | 1.6874 | 0.0820 |
| 82 | 29.35 | 0.1256 | 0.2406 | 0.4664 | 0.0002 | 0.661 |
| 83 | 30.53 | 0.1557 | 0.3185 | 0.6078 | 0.0348 | 0.450 |
| 84 | 30.98 | 0.1341 | 0.2679 | 0.5195 | 0.0000 | 0.594 |
| 85 | 31.78 | 0.1720 | 0.3361 | 0.6494 | 0.0008 | 0.472 |
| 86 | 32.67 | 0.2535 | 0.4183 | 0.7555 | 0.0000 | 0.381 |
| 87 | 33.14 | 0.1484 | 0.2685 | 0.5068 | 0.2553 | 0.304 |
| 88 | 33.41 | 0.1346 | 0.2590 | 0.4936 | 0.6257 | 0.180 |
| 89 | 34.59 | 0.1604 | 0.2762 | 0.5037 | 1.1316 | 0.113 |
| 90 | 35.32 | 0.1399 | 0.2193 | 0.3791 | 0.0000 | 0.726 |
| 91 | 35.65 | 0.1706 | 0.2795 | 0.4981 | 0.9303 | 0.132 |
| 92 | 37.71 | 0.1778 | 0.2900 | 0.5092 | 0.0886 | 0.420 |
| 93 | 38.72 | 0.1637 | 0.2569 | 0.4429 | 1.4128 | 0.0953 |
| 94 | 38.84 | 0.1593 | 0.2365 | 0.3972 | 0.6914 | 0.172 |
| 95 | 39.94 | 0.1896 | 0.2913 | 0.4913 | 0.0000 | 0.546 |
| 96 | 40.16 | 0.2190 | 0.3364 | 0.5687 | 0.0037 | 0.468 |
| 97 | 40.53 | 0.1672 | 0.2640 | 0.4500 | 0.1753 | 0.362 |
| 98 | 40.96 | 0.1792 | 0.2803 | 0.4757 | 0.1692 | 0.354 |
| 99 | 41.69 | 0.1643 | 0.2526 | 0.4228 | 0.6516 | 0.176 |
| 100 | 41.92 | 0.1793 | 0.2763 | 0.4621 | 0.1175 | 0.404 |
| 101 | 42.27 | 0.2131 | 0.3146 | 0.5177 | 0.0583 | 0.427 |
| 102 | 42.62 | 0.1487 | 0.2279 | 0.3800 | 0.8585 | 0.147 |
| 103 | 42.71 | 0.1895 | 0.2868 | 0.4758 | 0.5729 | 0.185 |
| 104 | 43.40 | 0.1920 | 0.3010 | 0.5050 | 0.7663 | 0.149 |
| 105 | 43.82 | 0.2349 | 0.3324 | 0.5308 | 0.3415 | 0.236 |
| 106 | 44.54 | 0.2263 | 0.3309 | 0.5356 | 0.3586 | 0.231 |
| 107 | 45.26 | 0.2175 | 0.3216 | 0.5209 | 0.3412 | 0.240 |
| 108 | 45.83 | 0.2855 | 0.3958 | 0.6215 | 0.0069 | 0.395 |

Over the whole mesh at 300 K, with the branches numbered by frequency and the means weighted by heat capacity:

| Branch | Mean THz | Heat capacity (kJ/(m³ K)) | Mean speed (km/s) | Mean width (THz) | Particle conductivity (mW/(m K)) |
| --- | --- | --- | --- | --- | --- |
| 1 | 1.10 | 35.6 | 1.006 | 0.0184 | 274.2 |
| 2 | 1.33 | 35.6 | 0.892 | 0.0204 | 213.4 |
| 3 | 1.57 | 35.5 | 0.784 | 0.0229 | 137.3 |
| 4 | 1.77 | 35.7 | 0.494 | 0.0301 | 23.0 |
| 5 | 1.97 | 35.7 | 0.525 | 0.0427 | 15.8 |
| 6 | 2.25 | 35.6 | 0.568 | 0.0445 | 18.5 |
| 7 | 2.49 | 35.5 | 0.911 | 0.0605 | 37.0 |
| 8 | 2.74 | 35.4 | 0.758 | 0.0653 | 21.5 |
| 9 | 2.96 | 35.3 | 0.724 | 0.0781 | 16.0 |
| 10 | 3.17 | 35.2 | 0.744 | 0.0922 | 14.8 |
| 11 | 3.43 | 35.1 | 0.725 | 0.0982 | 14.3 |
| 12 | 3.67 | 35.0 | 0.531 | 0.1085 | 6.7 |
| 13 | 3.87 | 34.9 | 0.596 | 0.1180 | 6.7 |
| 14 | 4.08 | 34.7 | 0.736 | 0.1230 | 10.2 |
| 15 | 4.31 | 34.6 | 0.783 | 0.1415 | 10.8 |
| 16 | 4.54 | 34.4 | 0.969 | 0.1450 | 14.9 |
| 17 | 4.85 | 34.2 | 0.690 | 0.1489 | 8.2 |
| 18 | 5.13 | 34.0 | 0.887 | 0.1591 | 12.6 |
| 19 | 5.41 | 33.8 | 0.756 | 0.1683 | 8.2 |
| 20 | 5.64 | 33.6 | 0.666 | 0.1743 | 5.7 |
| 21 | 5.96 | 33.4 | 0.676 | 0.1809 | 5.8 |
| 22 | 6.22 | 33.2 | 0.738 | 0.1770 | 6.6 |
| 23 | 6.52 | 32.9 | 0.606 | 0.1761 | 4.7 |
| 24 | 6.73 | 32.7 | 0.664 | 0.1797 | 5.2 |
| 25 | 7.02 | 32.4 | 0.618 | 0.1883 | 4.2 |
| 26 | 7.32 | 32.1 | 0.679 | 0.1902 | 5.4 |
| 27 | 7.62 | 31.8 | 0.499 | 0.1813 | 3.6 |
| 28 | 7.95 | 31.5 | 0.883 | 0.2647 | 6.5 |
| 29 | 8.39 | 31.0 | 1.017 | 0.2731 | 9.0 |
| 30 | 8.70 | 30.7 | 0.672 | 0.2743 | 3.4 |
| 31 | 8.98 | 30.4 | 0.673 | 0.2798 | 3.5 |
| 32 | 9.30 | 30.0 | 0.657 | 0.2547 | 3.4 |
| 33 | 9.79 | 29.5 | 0.645 | 0.2690 | 3.1 |
| 34 | 10.26 | 28.9 | 0.473 | 0.2609 | 1.6 |
| 35 | 10.46 | 28.7 | 0.421 | 0.2650 | 1.3 |
| 36 | 10.67 | 28.4 | 0.465 | 0.2446 | 1.7 |
| 37 | 10.95 | 28.0 | 0.609 | 0.2435 | 2.9 |
| 38 | 11.32 | 27.6 | 0.353 | 0.2312 | 0.9 |
| 39 | 11.88 | 26.9 | 0.525 | 0.2287 | 2.1 |
| 40 | 12.17 | 26.5 | 0.512 | 0.2525 | 1.9 |
| 41 | 12.56 | 26.0 | 0.545 | 0.2522 | 2.2 |
| 42 | 12.84 | 25.6 | 0.579 | 0.3256 | 2.0 |
| 43 | 13.24 | 25.1 | 0.535 | 0.2391 | 1.8 |
| 44 | 13.64 | 24.6 | 0.580 | 0.2248 | 2.5 |
| 45 | 14.22 | 23.8 | 0.526 | 0.2449 | 1.8 |
| 46 | 14.56 | 23.3 | 0.545 | 0.2758 | 1.7 |
| 47 | 15.01 | 22.7 | 0.675 | 0.1860 | 3.7 |
| 48 | 15.43 | 22.2 | 0.879 | 0.1982 | 6.2 |
| 49 | 15.87 | 21.6 | 0.513 | 0.1820 | 2.1 |
| 50 | 16.23 | 21.1 | 0.653 | 0.2243 | 3.0 |
| 51 | 16.74 | 20.4 | 0.860 | 0.2099 | 5.1 |
| 52 | 17.19 | 19.9 | 0.975 | 0.2070 | 5.9 |
| 53 | 17.71 | 19.2 | 1.024 | 0.2407 | 5.8 |
| 54 | 18.14 | 18.6 | 0.828 | 0.2172 | 4.2 |
| 55 | 18.49 | 18.2 | 0.493 | 0.2487 | 1.4 |
| 56 | 18.79 | 17.8 | 0.679 | 0.1955 | 2.9 |
| 57 | 19.08 | 17.5 | 0.330 | 0.3790 | 0.4 |
| 58 | 19.37 | 17.1 | 0.417 | 0.3271 | 0.7 |
| 59 | 19.68 | 16.7 | 0.413 | 0.3205 | 0.6 |
| 60 | 19.90 | 16.4 | 0.402 | 0.3277 | 0.6 |
| 61 | 20.19 | 16.1 | 0.393 | 0.2912 | 0.6 |
| 62 | 20.41 | 15.8 | 0.630 | 0.2441 | 1.9 |
| 63 | 20.69 | 15.5 | 0.461 | 0.2947 | 0.8 |
| 64 | 20.86 | 15.3 | 0.513 | 0.3228 | 0.9 |
| 65 | 21.10 | 15.0 | 0.563 | 0.2784 | 1.3 |
| 66 | 21.42 | 14.7 | 0.398 | 0.3368 | 0.5 |
| 67 | 21.70 | 14.3 | 0.432 | 0.3693 | 0.7 |
| 68 | 22.01 | 14.0 | 0.448 | 0.3235 | 0.7 |
| 69 | 22.25 | 13.7 | 0.463 | 0.3719 | 0.9 |
| 70 | 22.58 | 13.4 | 0.638 | 0.4587 | 0.9 |
| 71 | 23.24 | 12.7 | 0.145 | 0.1756 | 0.1 |
| 72 | 23.62 | 12.3 | 0.237 | 0.2909 | 0.2 |
| 73 | 24.43 | 11.5 | 0.512 | 0.2437 | 0.8 |
| 74 | 24.96 | 11.0 | 0.845 | 0.2954 | 1.6 |
| 75 | 25.33 | 10.6 | 0.494 | 0.3161 | 0.5 |
| 76 | 26.17 | 9.9 | 1.234 | 0.2427 | 4.2 |
| 77 | 26.78 | 9.4 | 1.112 | 0.2727 | 3.0 |
| 78 | 27.31 | 8.9 | 1.095 | 0.3362 | 2.8 |
| 79 | 28.05 | 8.3 | 1.134 | 0.5688 | 1.8 |
| 80 | 28.61 | 7.9 | 0.496 | 1.4254 | 0.2 |
| 81 | 29.05 | 7.6 | 0.950 | 0.5010 | 1.1 |
| 82 | 29.59 | 7.2 | 0.786 | 0.5660 | 0.6 |
| 83 | 30.31 | 6.7 | 1.039 | 0.3576 | 1.4 |
| 84 | 31.27 | 6.1 | 0.621 | 0.5934 | 0.3 |
| 85 | 31.97 | 5.7 | 0.775 | 0.7404 | 0.4 |
| 86 | 32.47 | 5.4 | 0.811 | 0.4130 | 0.6 |
| 87 | 33.11 | 5.1 | 0.643 | 0.4958 | 0.3 |
| 88 | 33.55 | 4.9 | 0.705 | 0.9167 | 0.2 |
| 89 | 34.58 | 4.4 | 0.344 | 1.8098 | 0.1 |
| 90 | 35.58 | 4.0 | 0.525 | 1.6133 | 0.0 |
| 91 | 36.01 | 3.8 | 0.716 | 1.3784 | 0.1 |
| 92 | 37.86 | 3.1 | 0.552 | 1.8635 | 0.1 |
| 93 | 38.78 | 2.8 | 0.392 | 1.8742 | 0.0 |
| 94 | 39.11 | 2.7 | 0.743 | 1.0434 | 0.1 |
| 95 | 40.05 | 2.4 | 0.322 | 2.2597 | 0.0 |
| 96 | 40.37 | 2.4 | 0.583 | 0.8244 | 0.1 |
| 97 | 40.78 | 2.3 | 0.765 | 0.8017 | 0.1 |
| 98 | 41.32 | 2.1 | 1.017 | 0.6981 | 0.3 |
| 99 | 41.78 | 2.0 | 0.528 | 0.9706 | 0.0 |
| 100 | 42.08 | 2.0 | 0.587 | 1.1365 | 0.0 |
| 101 | 42.40 | 1.9 | 0.484 | 1.2792 | 0.0 |
| 102 | 42.66 | 1.8 | 0.788 | 0.8887 | 0.1 |
| 103 | 43.09 | 1.7 | 1.091 | 0.6679 | 0.2 |
| 104 | 43.46 | 1.7 | 0.929 | 0.7656 | 0.2 |
| 105 | 43.98 | 1.6 | 0.979 | 0.7059 | 0.2 |
| 106 | 44.73 | 1.4 | 1.313 | 0.7640 | 0.2 |
| 107 | 45.38 | 1.3 | 0.980 | 1.0477 | 0.1 |
| 108 | 46.46 | 1.2 | 2.767 | 0.5351 | 1.5 |

The heat capacity comes to 2.07 MJ/(m³ K), and the last column to 1.03 W/(m K). The mean mode moves at 0.66 km/s and has a width of 0.23 THz, against a mean spacing between branches of 48.43/108 = 0.45 THz. Weighted by the particle conductivity, the median speed is 1.80 km/s, the median lifetime 9.3 ps and the median mean free path 12 nm.

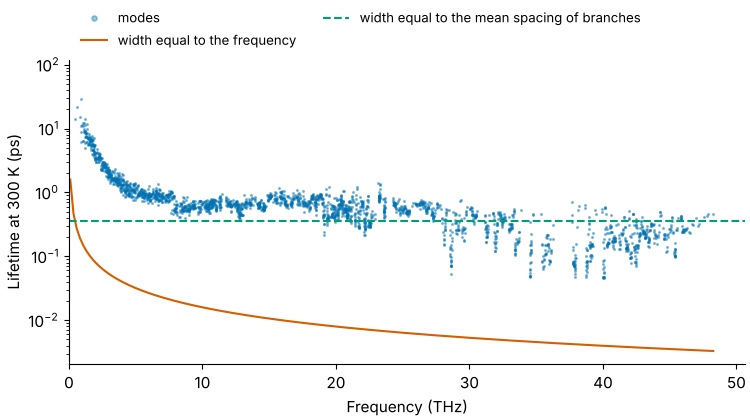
The lifetimes at 300 K of 2,500 modes of F1, picked at random from the mesh's distinct wave vectors. Modes below the dashed line overlap their neighbours, as do some above it where branches crowd. Below the solid line a mode would hardly oscillate, and none of those drawn lies there.

### The conductivity

Conductivities are in W/(m K). x, y and z are the Cartesian axes in which the conventional cell's unit vectors are a = (1.000, 0.000, 0.000), b = (−0.142, 0.990, 0.000), c = (−0.083, −0.441, 0.894).

| T (K) | xx | yy | zz | yz | xz | xy | Mean as particles | Mean between branches | Mean in total | Width ÷ frequency, capped at 100%, mean by heat capacity |
| --- | --- | --- | --- | --- | --- | --- | --- | --- | --- | --- |
| 50 | 9.982 | 8.653 | 5.339 | 1.895 | 0.831 | −0.058 | 7.977 | 0.014 | 7.991 | 0.2% |
| 100 | 4.083 | 3.524 | 2.215 | 0.795 | 0.531 | −0.013 | 3.197 | 0.077 | 3.274 | 0.7% |
| 150 | 2.733 | 2.357 | 1.492 | 0.533 | 0.417 | −0.028 | 2.030 | 0.164 | 2.194 | 1.1% |
| 200 | 2.204 | 1.898 | 1.211 | 0.430 | 0.372 | −0.047 | 1.514 | 0.257 | 1.771 | 1.5% |
| 300 | 1.824 | 1.576 | 1.022 | 0.358 | 0.344 | −0.073 | 1.034 | 0.440 | 1.474 | 2.0% |
| 400 | 1.719 | 1.502 | 0.985 | 0.338 | 0.340 | −0.086 | 0.803 | 0.599 | 1.402 | 2.5% |
| 500 | 1.694 | 1.499 | 0.989 | 0.331 | 0.342 | −0.091 | 0.665 | 0.729 | 1.394 | 3.0% |
| 600 | 1.693 | 1.514 | 1.004 | 0.328 | 0.344 | −0.091 | 0.570 | 0.833 | 1.404 | 3.5% |
| 750 | 1.705 | 1.543 | 1.029 | 0.323 | 0.345 | −0.088 | 0.473 | 0.953 | 1.426 | 4.3% |
| 900 | 1.718 | 1.569 | 1.051 | 0.317 | 0.344 | −0.083 | 0.404 | 1.042 | 1.446 | 5.0% |

At 300 K the principal values are 0.739, 1.72 and 1.96, and the terms between branches give 30% of the mean. From 300 to 600 K the mean goes as T to the power −0.07, where particles with a classical heat capacity would give −1. The value at 50 K hangs on few modes, and is the least sure.

With the heat capacity C, the mean conductivity gives the diffusivity κ/C, which sets how fast a change of temperature spreads, and the effusivity √(κC), which sets how much heat a surface takes up.

| T (K) | κ (W/(m K)) | C (MJ/(m³ K)) | Diffusivity (mm²/s) | Effusivity (W √s/(m² K)) |
| --- | --- | --- | --- | --- |
| 100 | 3.27 | 0.805 | 4.07 | 1620 |
| 300 | 1.47 | 2.07 | 0.712 | 1750 |
| 600 | 1.40 | 3.06 | 0.460 | 2070 |

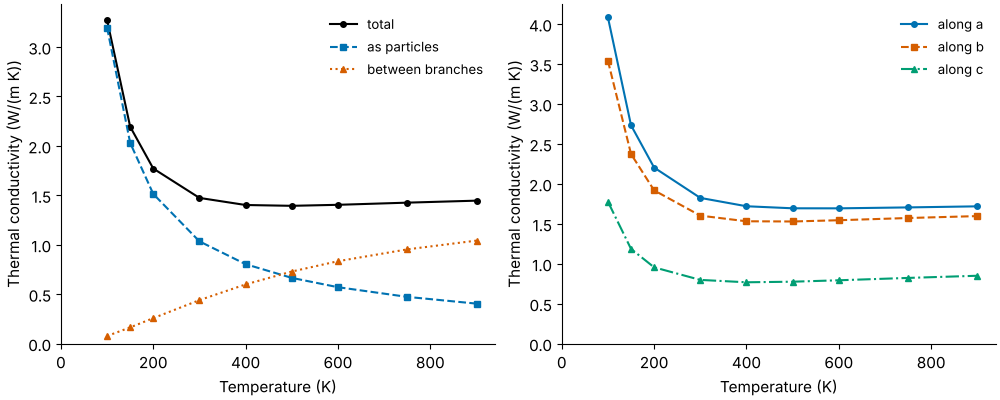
The lattice's thermal conductivity of F1, from the first run (on a mesh, with Lorentzian lines), as the mean over directions with its two parts (left), and in total along the conventional cell's axes (right).

### Which phonons carry it

| Frequency (THz) | Particle conductivity at 300 K (mW/(m K)) |
| --- | --- |
| 0.00 to 2.41 | 686.4 |
| 2.41 to 4.83 | 152.9 |
| 4.83 to 7.24 | 58.3 |
| 7.24 to 9.65 | 33.9 |
| 9.65 to 12.07 | 13.7 |
| 12.07 to 14.48 | 12.3 |
| 14.48 to 16.89 | 21.0 |
| 16.89 to 19.31 | 21.3 |
| 19.31 to 21.72 | 8.2 |
| 21.72 to 24.13 | 2.8 |
| 24.13 to 26.55 | 7.4 |
| 26.55 to 28.96 | 8.1 |
| 28.96 to 31.37 | 3.0 |
| 31.37 to 33.79 | 1.5 |
| 33.79 to 36.20 | 0.2 |
| 36.20 to 38.61 | 0.1 |
| 38.61 to 41.03 | 0.4 |
| 41.03 to 43.44 | 0.8 |
| 43.44 to 45.85 | 0.7 |
| 45.85 to 48.27 | 1.4 |

| Mean free path up to (nm) | Share of the particle conductivity |
| --- | --- |
| 0.24 | 0.7% |
| 0.48 | 4.3% |
| 0.96 | 13.7% |
| 1.9 | 25.7% |
| 3.9 | 35.9% |
| 7.7 | 42.9% |
| 15 | 51.3% |
| 31 | 61.9% |
| 62 | 91.5% |

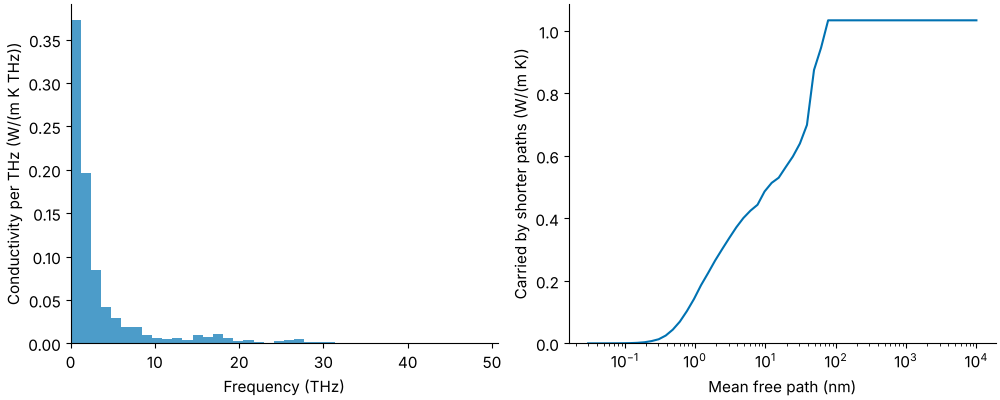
Which phonons of F1 carry the particle part of the conductivity at 300 K, by frequency (left) and accumulated over mean free path (right). Half of it comes from under 1.2 THz, and half from paths shorter than 12 nm.

Walls a distance L apart add a rate of about v/L to each mode. This is the mean conductivity with them, taking the terms between branches as unchanged, beside that of an isotopically pure crystal.

| T (K) | Large crystal | L = 10 nm | L = 30 nm | L = 100 nm | L = 1,000 nm | No isotopes |
| --- | --- | --- | --- | --- | --- | --- |
| 100 | 3.27 | 0.800 | 1.29 | 1.95 | 2.98 | 3.31 |
| 300 | 1.47 | 0.959 | 1.14 | 1.31 | 1.45 | 1.50 |
| 600 | 1.40 | 1.21 | 1.29 | 1.36 | 1.40 | 1.43 |

### Convergence

At 300 K, as means over directions in W/(m K):

| Run | Wave vectors | Range of the constants (Å) | As particles | Between branches | Total |
| --- | --- | --- | --- | --- | --- |
| Main | 120 | 4.68 | 1.034 | 0.440 | 1.474 |
| Coarser mesh | 60 | 4.68 | 0.886 | 0.441 | 1.327 |
| Coarser mesh and shorter range | 60 | 3.85 | 0.785 | 0.446 | 1.232 |

The bar below also uses the test against r²SCAN+rVV10 that was made for the thermal expansion, in which the potential's harmonic forces were 1.03 times DFT's, and its anharmonic ones 1.04 times.

The runs' differences give an error bar on the mean at 300 K. Where the finer mesh gives more, what a mesh misses is taken to go as its spacing. The particle part goes as the harmonic constants to the power 3.5, over the square of the cubic ones, and the coherence roughly as the root of the harmonic ones. Scaling each set to match DFT's forces gives the last two rows.

| Source | Arithmetic | Change (W/(m K)) |
| --- | --- | --- |
| Mesh, carried on to an endless one | (1.474 − 1.327)/(∛(120/60) − 1) | 0.566 |
| Range of the constants | 1.232 − 1.327 | −0.095 |
| The potential against DFT, in the particle part | 1.034 × (1.04²/1.03^3.5 − 1) | −0.026 |
| The potential against DFT, in the coherence | 0.440 × (1/√1.03 − 1) | −0.006 |

The root of the sum of their squares is 0.575 W/(m K).

A finite mesh misses the longest sound waves, and relaxation times treat collisions that keep the crystal momentum as if they resisted the flow. Both tend to make the value too low, and leaving out four-phonon scattering and defects makes it too high.

## The polymorph's values

At 300 K the mean is 1.5 ± 0.6 W/(m K). That bar is the mean's alone, and covers the mesh and the range of the third-order constants, and the potential's difference from DFT. It doesn't cover the harmonic supercell's size, four-phonon scattering, the shift of frequencies with temperature or defects, which may matter more.

At 300 K F1 conducts 1.82, 1.60 and 0.797 W/(m K) along its conventional axes a, b and c. Half of its particle part comes from mean free paths under 12 nm, and grains of 30 nm would bring the mean down to 1.14 W/(m K).

With the force constants interpolated between the supercell's own wave vectors, F1 has imaginary modes down to 0.29i THz, which are left out of any sum that meets them. At q = (−1/16, −1/16, −1/16) in the conventional cell's reciprocal axes, interpolation gives 0.29i THz, and a supercell that holds that wave vector gives 0.43 THz. So that mode is an artefact of the interpolation. For Mg in F1 40% of the rms force isn't harmonic at 600 K, so that element's motion is rough from there. No separate long-range electric term is added to the phonons, so the splitting of longitudinal from transverse optical modes is missing at Γ and rough near it. The values are for a perfect crystal, and assume that the phase survives at each temperature.


